# The electronic properties of each polymorph of TiBe2Se3O10

The nominal charges in TiBe2Se3O10 are Ti +4, Be +2, Se +4 and O -2. A search with a learned interatomic potential found its low states, of which a few were chosen to stand for the rest. The states were relaxed in DFT (VASP 6.6.1, r²SCAN+rVV10, PAW, a cutoff of 600 eV, no spin-orbit coupling and no U), keeping their symmetry. They were picked by the potential's energies, as the lowest states of the close polymorphs and of some unlike ones, so some low states are left out. The relaxations used a coarser k-mesh than the final energies and bands. A structure is given by its space group, its conventional cell in Å and degrees, and one atom of each site, with its Wyckoff position and fractional coordinates. Wave vectors and meshes refer to the primitive cell that was calculated, which isn't always the one printed. An atom's neighbours are those within 1.2 times the distance of its nearest, with each distance scaled by the two atoms' covalent radii, and any within the sum of those radii.

The states, with their space group (at a looser tolerance than in the listed structures), their energy in meV per atom above the lowest in DFT and in the learned potential, their volume in Å³/atom, and their r²SCAN+rVV10 gap in eV:
S1 (an ordered state), P1: 0.0, 0.0, 13.25, 3.84 (6.52 in the hybrid)
S2 (an ordered state), P1: +2.6, +6.5, 12.08, 3.44 (6.14 in the hybrid)
S3 (an ordered state), P1: +5.2, +8.0, 12.80, 3.81 (6.43 in the hybrid)
S5 (an ordered state), P1: +7.5, +10.1, 13.32, 3.92 (6.56 in the hybrid)
S6 (an ordered state), P1: +7.7, +11.1, 13.27, 3.95 (6.61 in the hybrid)
S12 (an ordered state), P1: +8.1, +12.3, 12.69, 3.73 (6.37 in the hybrid)
S4 (an ordered state), P1: +9.0, +9.9, 13.34, 3.84 (6.43 in the hybrid)
S13 (an ordered state), P1: +9.2, +12.3, 13.03, 3.79 (6.36 in the hybrid)
S9 (an ordered state), P1: +9.5, +11.8, 13.09, 3.75 (6.40 in the hybrid)
S8 (an ordered state), P1: +9.6, +11.5, 13.01, 3.42 (6.01 in the hybrid)
S15 (an ordered state), P1: +10.0, +13.0, 13.07, 3.80 (6.45 in the hybrid)
S7 (an ordered state), P1: +10.1, +11.3, 12.88, 3.49 (6.23 in the hybrid)
S424 (an ordered state), P1: +30.1, +39.8, 12.45, 2.97 (5.54 in the hybrid)
The hybrid's share of exact exchange is 1/ε∞. For S4, S424, S9, S5, S15, S6, S12, S13, S2, S3, S7 and S8 it was taken from another low structure's ε∞. Any other ordering takes its framework's.

The polymorphs in DFT, with the static energy of the lowest state calculated for each, in meV per atom above the lowest of all and then against the competing mixture:
S1: 0.0, +32.8
S2: +2.6, +35.4
S3: +5.2, +38.0
S5: +7.5, +40.3
S6: +7.7, +40.5
S12: +8.1, +40.9
S4: +9.0, +41.7
S13: +9.2, +41.9
S9: +9.5, +42.2
S8: +9.6, +42.3
S15: +10.0, +42.7
S7: +10.1, +42.9
S424: +30.1, +62.9
In static DFT TiBe2Se3O10 lies 32.8 meV/atom above TiSe2O6, BeO and BeSeO3, which are DFT's lowest mixture of the solids that the potential put in a mixture at any temperature. With the potential's free energies shifted by DFT, the lowest polymorph with DFT and its free energy above the products in meV per atom are S1 at +35.1 at 100 K, S1 at +36.6 at 300 K, S12 at +36.1 at 450 K, S12 at +34.4 at 600 K and S9 at +64.5 at 900 K. On that basis, at 100, 300, 450 and 600 K TiBe2Se3O10 is unstable, and would split into BeO, BeSeO3 and TiSe2O6; at 900 K it is unstable, and would split into BeO, TiO2 and SeO2 gas.

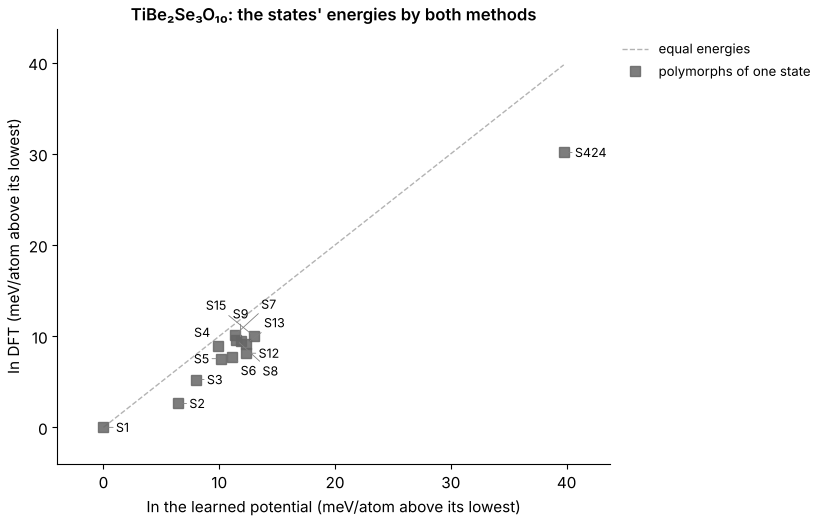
The static energies of the 13 states relaxed in r²SCAN+rVV10 against the learned potential's, by polymorph. Both put S1 lowest. After a common shift the two differ by 2.2 meV/atom, as a root mean square.

## Each polymorph's properties

The polymorphs' properties are for static structures, with no thermal expansion and no shift of the gap by vibrations.

Polymorph S1, which is taken as one ordered structure:
volume: 13.25 Å³/atom
r²SCAN+rVV10 gap: 3.840 eV
r²SCAN+rVV10 direct gap: 3.854 eV
gap in the hybrid: 6.522 eV
mean inverse hole mass: 0.31 per electron mass
mean inverse electron mass: 0.18 per electron mass
framework's ε∞: 3.34

Polymorph S2, which is taken as one ordered structure:
volume: 12.08 Å³/atom
r²SCAN+rVV10 gap: 3.444 eV
r²SCAN+rVV10 direct gap: 3.542 eV
gap in the hybrid: 6.137 eV
mean inverse hole mass: 0.27 per electron mass
mean inverse electron mass: 0.35 per electron mass

Polymorph S3, which is taken as one ordered structure:
volume: 12.80 Å³/atom
r²SCAN+rVV10 gap: 3.808 eV
r²SCAN+rVV10 direct gap: 3.910 eV
gap in the hybrid: 6.428 eV
mean inverse hole mass: 0.06 per electron mass
mean inverse electron mass: 0.21 per electron mass

Polymorph S5, which is taken as one ordered structure:
volume: 13.32 Å³/atom
r²SCAN+rVV10 gap: 3.921 eV
r²SCAN+rVV10 direct gap: 3.996 eV
gap in the hybrid: 6.564 eV
mean inverse hole mass: 0.24 per electron mass
mean inverse electron mass: 0.16 per electron mass

Polymorph S6, which is taken as one ordered structure:
volume: 13.27 Å³/atom
r²SCAN+rVV10 gap: 3.953 eV
r²SCAN+rVV10 direct gap: 4.039 eV
gap in the hybrid: 6.607 eV
mean inverse hole mass: 0.37 per electron mass
mean inverse electron mass: 0.26 per electron mass

Polymorph S12, which is taken as one ordered structure:
volume: 12.69 Å³/atom
r²SCAN+rVV10 gap: 3.727 eV
r²SCAN+rVV10 direct gap: 3.828 eV
gap in the hybrid: 6.374 eV
mean inverse hole mass: 0.27 per electron mass
mean inverse electron mass: 0.30 per electron mass

Polymorph S4, which is taken as one ordered structure:
volume: 13.34 Å³/atom
r²SCAN+rVV10 gap: 3.839 eV
r²SCAN+rVV10 direct gap: 3.983 eV
gap in the hybrid: 6.433 eV
mean inverse hole mass: 0.35 per electron mass
mean inverse electron mass: 0.16 per electron mass

Polymorph S13, which is taken as one ordered structure:
volume: 13.03 Å³/atom
r²SCAN+rVV10 gap: 3.792 eV
r²SCAN+rVV10 direct gap: 3.867 eV
gap in the hybrid: 6.355 eV
mean inverse hole mass: 0.34 per electron mass
mean inverse electron mass: 0.16 per electron mass

Polymorph S9, which is taken as one ordered structure:
volume: 13.09 Å³/atom
r²SCAN+rVV10 gap: 3.752 eV
r²SCAN+rVV10 direct gap: 3.752 eV
gap in the hybrid: 6.398 eV
mean inverse hole mass: 0.24 per electron mass
mean inverse electron mass: 0.27 per electron mass

Polymorph S8, which is taken as one ordered structure:
volume: 13.01 Å³/atom
r²SCAN+rVV10 gap: 3.415 eV
r²SCAN+rVV10 direct gap: 3.419 eV
gap in the hybrid: 6.013 eV
mean inverse hole mass: 0.15 per electron mass
mean inverse electron mass: 0.03 per electron mass

Polymorph S15, which is taken as one ordered structure:
volume: 13.07 Å³/atom
r²SCAN+rVV10 gap: 3.801 eV
r²SCAN+rVV10 direct gap: 3.801 eV
gap in the hybrid: 6.451 eV
mean inverse hole mass: 0.21 per electron mass
mean inverse electron mass: 0.21 per electron mass

Polymorph S7, which is taken as one ordered structure:
volume: 12.88 Å³/atom
r²SCAN+rVV10 gap: 3.485 eV
r²SCAN+rVV10 direct gap: 3.489 eV
gap in the hybrid: 6.225 eV
mean inverse hole mass: 0.11 per electron mass
mean inverse electron mass: 0.08 per electron mass

Polymorph S424, which is taken as one ordered structure:
volume: 12.45 Å³/atom
r²SCAN+rVV10 gap: 2.966 eV
r²SCAN+rVV10 direct gap: 2.966 eV
gap in the hybrid: 5.542 eV
mean inverse hole mass: 0.36 per electron mass
mean inverse electron mass: 0.25 per electron mass

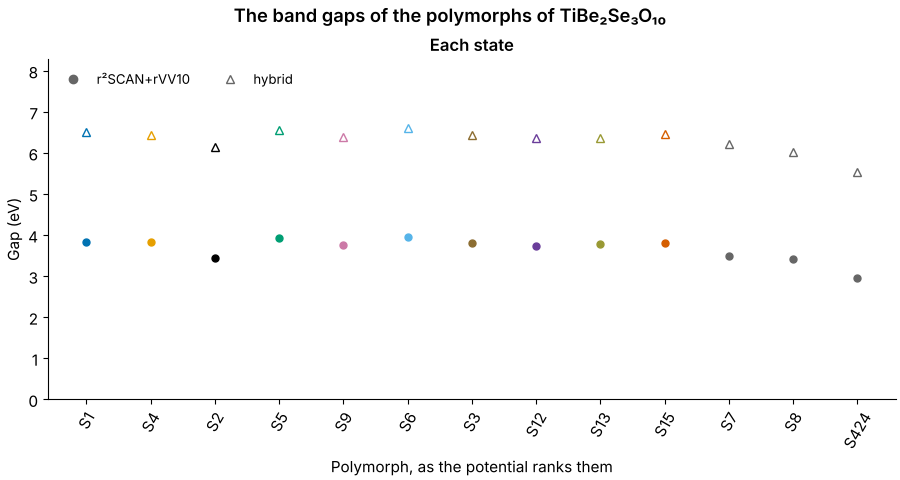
The gaps of each polymorph's states that have DFT, with the hybrid's as triangles; in r²SCAN+rVV10 S1 has 3.84 eV.

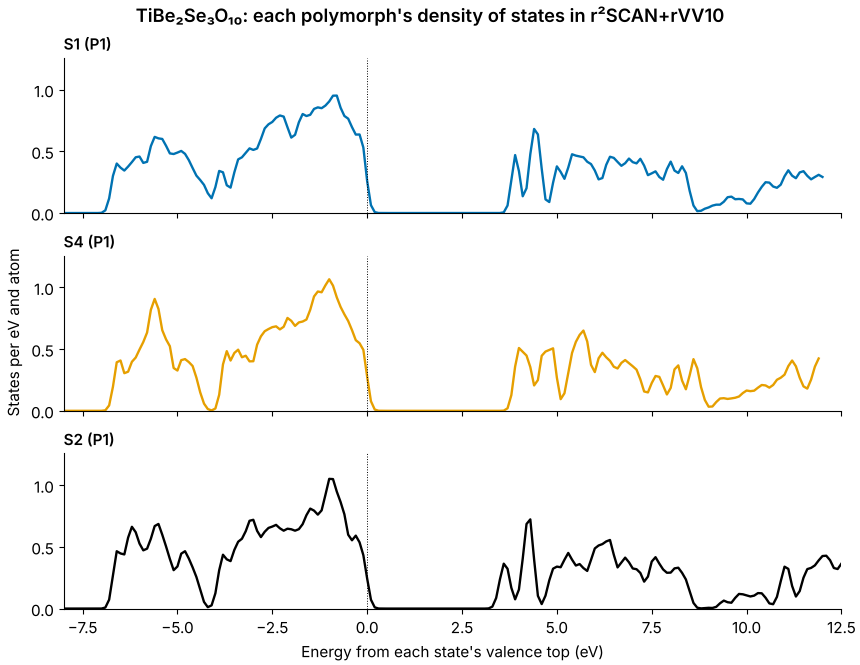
The density of states of S1, S4 and S2, the lowest 3 polymorphs in the potential at 300 K that have DFT. Each state's valence top is put at 0, and each is smeared by 0.1 eV.
